# Photoelasticity: MnAg2B12O21, polymorph S1

The nominal charges in MnAg2B12O21 are Mn +2, Ag +2, B +3 and O -2.

The modes are from r²SCAN+rVV10 with a Hubbard U of 8.32 eV on Ag and 6.8 eV on Mn, and the response to a field from HSE06, in our DFT code. The log of the vibrations tells of the spins and the U.

A strain changes the refractive indices. The photoelastic tensor p is the slope of the inverse of ε∞ against the strain.

The relaxed cell was strained in each of the six ways, in both senses, with the atoms held at their fractional places. The stress in GPa, positive in tension, and the forces in eV/Å are from r²SCAN+rVV10 with a Hubbard U of 8.32 eV on Ag and 6.8 eV on Mn on a mesh of 7×4×4 k-points. ε∞ is from HSE06 on a mesh of 4×3×3. Shears are engineering strains, and tensors are listed as xx, yy, zz, yz, xz and xy. Our DFT code returned:

```
strain xx +1%
stress 3.5504 1.0256 1.2396 -0.1877 -0.0281 0.0007
ε∞ 3.654792 3.594681 2.572169 -0.001376 0.005526 -0.008986
B1 0.00784 0.03925 0.09238
B2 -0.00784 -0.03925 -0.09238
B3 0.01001 -0.00963 0.01351
B4 0.03738 0.04738 -0.06863
B5 -0.03738 -0.04738 0.06863
B6 -0.01001 0.00963 -0.01351
B7 -0.03848 -0.04646 -0.06753
B8 -0.20256 -0.04072 0.08406
B9 0.20256 0.04072 -0.08406
B10 0.03848 0.04646 0.06753
B11 -0.11606 0.01432 0.09804
B12 0.11606 -0.01432 -0.09804
O1 -0.21416 -0.01880 -0.07177
O2 0.20914 0.11703 -0.14661
O3 -0.20914 -0.11703 0.14661
O4 0.21416 0.01880 0.07177
O5 -0.27612 0.08133 -0.05073
O6 0.27612 -0.08133 0.05073
O7 -0.06002 -0.04546 -0.02634
O8 -0.13720 -0.11567 0.05948
O9 0.13720 0.11567 -0.05948
O10 0.06002 0.04546 0.02634
O11 0.44358 -0.02628 -0.03744
O12 -0.44358 0.02628 0.03744
O13 0.01592 -0.00930 0.10097
O14 -0.08029 0.02170 0.09958
O15 -0.00653 0.00422 0.09820
O16 0.00653 -0.00422 -0.09820
O17 0.08029 -0.02170 -0.09958
O18 -0.01592 0.00930 -0.10097
O19 0.00000 0.00000 0.00000
O20 0.00000 0.00000 0.00000
O21 0.00000 0.00000 0.00000
Mn1 0.00000 0.00000 0.00000
Ag1 -0.00881 0.01396 0.00625
Ag2 0.00881 -0.01396 -0.00625

strain xx -1%
stress -3.7622 -1.0912 -1.3328 0.2039 0.0437 0.0008
ε∞ 3.535048 3.588120 2.579423 0.000670 -0.005886 0.009212
B1 -0.00701 -0.03825 -0.10714
B2 0.00701 0.03825 0.10714
B3 -0.01070 0.01350 -0.01446
B4 -0.05209 -0.04467 0.07814
B5 0.05209 0.04467 -0.07814
B6 0.01070 -0.01350 0.01446
B7 0.04328 0.04862 0.07424
B8 0.23859 0.04385 -0.09459
B9 -0.23859 -0.04385 0.09459
B10 -0.04328 -0.04862 -0.07424
B11 0.12722 -0.01328 -0.10897
B12 -0.12722 0.01328 0.10897
O1 0.23085 0.02025 0.08044
O2 -0.22286 -0.12667 0.15837
O3 0.22286 0.12667 -0.15837
O4 -0.23085 -0.02025 -0.08044
O5 0.28427 -0.08627 0.05574
O6 -0.28427 0.08627 -0.05574
O7 0.06575 0.04569 0.02994
O8 0.13784 0.12118 -0.05972
O9 -0.13784 -0.12118 0.05972
O10 -0.06575 -0.04569 -0.02994
O11 -0.48843 0.02890 0.04451
O12 0.48843 -0.02890 -0.04451
O13 -0.00811 0.00908 -0.10469
O14 0.09523 -0.02343 -0.10879
O15 0.01525 -0.00353 -0.10713
O16 -0.01525 0.00353 0.10713
O17 -0.09523 0.02343 0.10879
O18 0.00811 -0.00908 0.10469
O19 0.00000 0.00000 0.00000
O20 0.00000 0.00000 0.00000
O21 0.00000 0.00000 0.00000
Mn1 0.00000 0.00000 0.00000
Ag1 0.01026 -0.01504 -0.00499
Ag2 -0.01026 0.01504 0.00499

strain yy +1%
stress 1.0231 3.5529 1.2396 0.1833 0.0318 0.0007
ε∞ 3.596040 3.653485 2.572178 0.000358 -0.005721 0.009697
B1 -0.05247 -0.01063 -0.06912
B2 0.05247 0.01063 0.06912
B3 -0.01477 -0.04256 0.01217
B4 0.00954 -0.02474 0.09421
B5 -0.00954 0.02474 -0.09421
B6 0.01477 0.04256 -0.01217
B7 0.15263 -0.02935 0.14530
B8 0.09034 -0.02075 -0.00832
B9 -0.09034 0.02075 0.00832
B10 -0.15263 0.02935 -0.14530
B11 0.12338 0.12090 -0.02242
B12 -0.12338 -0.12090 0.02242
O1 0.02986 0.35112 0.15546
O2 -0.01382 0.21220 0.06366
O3 0.01382 -0.21220 -0.06366
O4 -0.02986 -0.35112 -0.15546
O5 -0.10688 -0.07424 -0.03379
O6 0.10688 0.07424 0.03379
O7 0.17502 -0.36939 -0.00418
O8 -0.16457 -0.19238 -0.02691
O9 0.16457 0.19238 0.02691
O10 -0.17502 0.36939 0.00418
O11 -0.03466 -0.08253 0.07114
O12 0.03466 0.08253 -0.07114
O13 0.01461 -0.04834 0.09839
O14 0.01893 -0.02041 0.09983
O15 0.04502 0.05076 0.10053
O16 -0.04502 -0.05076 -0.10053
O17 -0.01893 0.02041 -0.09983
O18 -0.01461 0.04834 -0.09839
O19 0.00000 0.00000 0.00000
O20 0.00000 0.00000 0.00000
O21 0.00000 0.00000 0.00000
Mn1 0.00000 0.00000 0.00000
Ag1 0.00912 -0.01352 0.00624
Ag2 -0.00912 0.01352 -0.00624

strain yy -1%
stress -1.0940 -3.7594 -1.3327 -0.2086 -0.0397 0.0008
ε∞ 3.589414 3.533708 2.579415 -0.001652 0.005742 -0.008571
B1 0.05571 -0.00161 0.07650
B2 -0.05571 0.00161 -0.07650
B3 0.01838 0.04931 -0.01361
B4 -0.00693 0.02062 -0.10635
B5 0.00693 -0.02062 0.10635
B6 -0.01838 -0.04931 0.01361
B7 -0.16751 0.03387 -0.15901
B8 -0.09388 0.02180 0.00771
B9 0.09388 -0.02180 -0.00771
B10 0.16751 -0.03387 0.15901
B11 -0.13800 -0.13697 0.02200
B12 0.13800 0.13697 -0.02200
O1 -0.03170 -0.37205 -0.16961
O2 0.01745 -0.21810 -0.06843
O3 -0.01745 0.21810 0.06843
O4 0.03170 0.37205 0.16961
O5 0.11682 0.08338 0.03253
O6 -0.11682 -0.08338 -0.03253
O7 -0.19072 0.39424 0.00204
O8 0.18077 0.20586 0.02991
O9 -0.18077 -0.20586 -0.02991
O10 0.19072 -0.39424 -0.00204
O11 0.03654 0.08191 -0.07306
O12 -0.03654 -0.08191 0.07306
O13 -0.02163 0.05191 -0.10892
O14 -0.02353 0.01744 -0.10467
O15 -0.04912 -0.05289 -0.10701
O16 0.04912 0.05289 0.10701
O17 0.02353 -0.01744 0.10467
O18 0.02163 -0.05191 0.10892
O19 0.00000 0.00000 0.00000
O20 0.00000 0.00000 0.00000
O21 0.00000 0.00000 0.00000
Mn1 0.00000 0.00000 0.00000
Ag1 -0.00993 0.01555 -0.00498
Ag2 0.00993 -0.01555 0.00498

strain zz +1%
stress 1.2437 1.2437 2.3528 0.0000 0.0000 0.0000
ε∞ 3.572320 3.572320 2.573007 0.000000 0.000000 -0.000001
B1 0.08396 -0.04718 -0.02312
B2 -0.08396 0.04718 0.02312
B3 -0.00113 0.09630 -0.02312
B4 -0.08284 -0.04913 -0.02312
B5 0.08284 0.04913 0.02312
B6 0.00113 -0.09630 0.02312
B7 -0.07653 0.07023 -0.02851
B8 0.09908 0.03116 -0.02851
B9 -0.09908 -0.03116 0.02851
B10 0.07653 -0.07023 0.02851
B11 -0.02255 -0.10139 -0.02851
B12 0.02255 0.10139 0.02851
O1 -0.03518 0.04719 -0.02564
O2 0.02327 0.05406 0.02564
O3 -0.02327 -0.05406 -0.02564
O4 0.03518 -0.04719 0.02564
O5 -0.05846 -0.00688 0.02564
O6 0.05846 0.00688 -0.02564
O7 -0.10071 0.03476 -0.19277
O8 -0.02025 0.10460 0.19277
O9 0.02025 -0.10460 -0.19277
O10 0.10071 -0.03476 0.19277
O11 -0.08046 -0.06984 0.19277
O12 0.08046 0.06984 -0.19277
O13 0.03158 0.00308 0.15730
O14 -0.01313 -0.02889 0.15730
O15 -0.01846 0.02581 0.15730
O16 0.01846 -0.02581 -0.15730
O17 0.01313 0.02889 -0.15730
O18 -0.03158 -0.00308 -0.15730
O19 0.00000 0.00000 0.00000
O20 0.00000 0.00000 0.00000
O21 0.00000 0.00000 0.00000
Mn1 0.00000 0.00000 0.00000
Ag1 0.00000 0.00000 0.00836
Ag2 0.00000 0.00000 -0.00836

strain zz -1%
stress -1.3281 -1.3281 -2.4316 0.0000 0.0000 0.0000
ε∞ 3.608280 3.608280 2.577992 0.000000 0.000000 -0.000001
B1 -0.08882 0.05334 0.02697
B2 0.08882 -0.05334 -0.02697
B3 -0.00178 -0.10359 0.02697
B4 0.09061 0.05025 0.02697
B5 -0.09061 -0.05025 -0.02697
B6 0.00178 0.10359 -0.02697
B7 0.08239 -0.07271 0.03212
B8 -0.10416 -0.03499 0.03212
B9 0.10416 0.03499 -0.03212
B10 -0.08239 0.07271 -0.03212
B11 0.02178 0.10770 0.03212
B12 -0.02178 -0.10770 -0.03212
O1 0.03931 -0.04898 0.02764
O2 -0.02277 -0.05853 -0.02764
O3 0.02277 0.05853 0.02764
O4 -0.03931 0.04898 -0.02764
O5 0.06208 0.00955 -0.02764
O6 -0.06208 -0.00955 0.02764
O7 0.10963 -0.03795 0.20264
O8 0.02195 -0.11392 -0.20264
O9 -0.02195 0.11392 0.20264
O10 -0.10963 0.03795 -0.20264
O11 0.08768 0.07596 -0.20264
O12 -0.08768 -0.07596 0.20264
O13 -0.03387 -0.00620 -0.15948
O14 0.01156 0.03243 -0.15948
O15 0.02230 -0.02623 -0.15948
O16 -0.02230 0.02623 0.15948
O17 -0.01156 -0.03243 0.15948
O18 0.03387 0.00620 0.15948
O19 0.00000 0.00000 0.00000
O20 0.00000 0.00000 0.00000
O21 0.00000 0.00000 0.00000
Mn1 0.00000 0.00000 0.00000
Ag1 0.00000 0.00000 -0.00705
Ag2 0.00000 0.00000 0.00705

strain yz +2%
stress -0.4361 0.3021 -0.0675 3.0685 0.0041 0.0712
ε∞ 3.608863 3.579917 2.576395 0.001980 0.002164 -0.002374
B1 0.06029 -0.15129 -0.10690
B2 -0.06029 0.15129 0.10690
B3 -0.19297 0.03435 0.21250
B4 0.11242 0.16811 -0.10688
B5 -0.11242 -0.16811 0.10688
B6 0.19297 -0.03435 -0.21250
B7 0.01651 0.30048 0.12165
B8 -0.22305 -0.01352 0.05326
B9 0.22305 0.01352 -0.05326
B10 -0.01651 -0.30048 -0.12165
B11 0.18011 -0.04471 -0.16953
B12 -0.18011 0.04471 0.16953
O1 0.15306 0.24973 0.19181
O2 -0.19805 0.12886 0.21424
O3 0.19805 -0.12886 -0.21424
O4 -0.15306 -0.24973 -0.19181
O5 0.17750 -0.02122 -0.02520
O6 -0.17750 0.02122 0.02520
O7 -0.10122 -0.09516 -0.01822
O8 0.00258 0.09115 0.15015
O9 -0.00258 -0.09115 -0.15015
O10 0.10122 0.09516 0.01822
O11 0.05614 0.18781 -0.19177
O12 -0.05614 -0.18781 0.19177
O13 -0.01855 0.33476 -0.00962
O14 -0.02669 0.26577 -0.04239
O15 0.03837 0.29622 0.03122
O16 -0.03837 -0.29622 -0.03122
O17 0.02669 -0.26577 0.04239
O18 0.01855 -0.33476 0.00962
O19 0.00000 0.00000 0.00000
O20 0.00000 0.00000 0.00000
O21 0.00000 0.00000 0.00000
Mn1 0.00000 0.00000 0.00000
Ag1 0.03556 0.00791 0.00041
Ag2 -0.03556 -0.00791 -0.00041

strain yz -2%
stress 0.3465 -0.4812 -0.0676 -3.0807 0.0041 -0.0708
ε∞ 3.577771 3.611402 2.576470 -0.001000 -0.001848 0.001753
B1 -0.06401 0.16600 0.13215
B2 0.06401 -0.16600 -0.13215
B3 0.19503 -0.05138 -0.21464
B4 -0.10452 -0.16013 0.08164
B5 0.10452 0.16013 -0.08164
B6 -0.19503 0.05138 0.21464
B7 -0.03017 -0.32448 -0.14092
B8 0.20247 0.00874 -0.04335
B9 -0.20247 -0.00874 0.04335
B10 0.03017 0.32448 0.14092
B11 -0.19076 0.06297 0.18971
B12 0.19076 -0.06297 -0.18971
O1 -0.16006 -0.27759 -0.20607
O2 0.20461 -0.14705 -0.22668
O3 -0.20461 0.14705 0.22668
O4 0.16006 0.27759 0.20607
O5 -0.16004 0.02664 0.01801
O6 0.16004 -0.02664 -0.01801
O7 0.10071 0.09409 0.02506
O8 0.00109 -0.10292 -0.17407
O9 -0.00109 0.10292 0.17407
O10 -0.10071 -0.09409 -0.02506
O11 -0.04973 -0.17720 0.17557
O12 0.04973 0.17720 -0.17557
O13 0.01783 -0.33743 -0.00991
O14 0.02310 -0.26616 0.02954
O15 -0.03980 -0.29420 -0.04042
O16 0.03980 0.29420 0.04042
O17 -0.02310 0.26616 -0.02954
O18 -0.01783 0.33743 0.00991
O19 0.00000 0.00000 0.00000
O20 0.00000 0.00000 0.00000
O21 0.00000 0.00000 0.00000
Mn1 0.00000 0.00000 0.00000
Ag1 -0.03677 -0.01060 0.00035
Ag2 0.03677 0.01060 -0.00035

strain xz +2%
stress -0.1606 0.0262 -0.0673 0.0061 3.0704 -0.3917
ε∞ 3.597799 3.591290 2.576419 -0.002529 0.001331 0.015962
B1 0.18264 0.07848 0.16433
B2 -0.18264 -0.07848 -0.16433
B3 -0.01361 -0.18267 0.01489
B4 -0.12378 0.12474 -0.18043
B5 0.12378 -0.12474 0.18043
B6 0.01361 0.18267 -0.01489
B7 -0.13343 0.02479 -0.11851
B8 0.17141 -0.20742 0.17805
B9 -0.17141 0.20742 -0.17805
B10 0.13343 -0.02479 0.11851
B11 0.23197 0.19181 -0.05453
B12 -0.23197 -0.19181 0.05453
O1 -0.15196 0.02974 -0.13092
O2 -0.24946 -0.08080 0.10689
O3 0.24946 0.08080 -0.10689
O4 0.15196 -0.02974 0.13092
O5 -0.06766 0.29213 -0.24027
O6 0.06766 -0.29213 0.24027
O7 -0.14665 0.00138 -0.18741
O8 0.15341 -0.10395 -0.12219
O9 -0.15341 0.10395 0.12219
O10 0.14665 -0.00138 0.18741
O11 0.06879 -0.04928 -0.08861
O12 -0.06879 0.04928 0.08861
O13 0.26374 -0.01602 0.03736
O14 0.33176 -0.02226 -0.02804
O15 0.30460 0.04277 -0.03012
O16 -0.30460 -0.04277 0.03012
O17 -0.33176 0.02226 0.02804
O18 -0.26374 0.01602 -0.03736
O19 0.00000 0.00000 0.00000
O20 0.00000 0.00000 0.00000
O21 0.00000 0.00000 0.00000
Mn1 0.00000 0.00000 0.00000
Ag1 0.00987 -0.03482 0.00036
Ag2 -0.00987 0.03482 -0.00036

strain xz -2%
stress -0.0185 -0.1158 -0.0678 0.0061 -3.0788 0.3913
ε∞ 3.593590 3.595168 2.576364 0.001487 -0.001639 -0.015338
B1 -0.19917 -0.07699 -0.19102
B2 0.19917 0.07699 0.19102
B3 0.00769 0.17410 -0.01420
B4 0.14005 -0.12332 0.20430
B5 -0.14005 0.12332 -0.20430
B6 -0.00769 -0.17410 0.01420
B7 0.16166 -0.02708 0.14494
B8 -0.18082 0.21260 -0.18067
B9 0.18082 -0.21260 0.18067
B10 -0.16166 0.02708 -0.14494
B11 -0.20592 -0.18433 0.04157
B12 0.20592 0.18433 -0.04157
O1 0.17593 -0.03105 0.14873
O2 0.22618 0.06972 -0.09803
O3 -0.22618 -0.06972 0.09803
O4 -0.17593 0.03105 -0.14873
O5 0.08388 -0.29740 0.24387
O6 -0.08388 0.29740 -0.24387
O7 0.16313 -0.00299 0.21192
O8 -0.15143 0.10058 0.11483
O9 0.15143 -0.10058 -0.11483
O10 -0.16313 0.00299 -0.21192
O11 -0.06492 0.05111 0.07353
O12 0.06492 -0.05111 -0.07353
O13 -0.26046 0.01511 -0.04554
O14 -0.33258 0.02219 0.01316
O15 -0.30139 -0.04079 0.01159
O16 0.30139 0.04079 -0.01159
O17 0.33258 -0.02219 -0.01316
O18 0.26046 -0.01511 0.04554
O19 0.00000 0.00000 0.00000
O20 0.00000 0.00000 0.00000
O21 0.00000 0.00000 0.00000
Mn1 0.00000 0.00000 0.00000
Ag1 -0.00865 0.03751 0.00040
Ag2 0.00865 -0.03751 -0.00040

strain xy +2%
stress -0.0543 -0.0649 -0.0459 0.0805 -0.3991 2.5937
ε∞ 3.616780 3.584652 2.577515 -0.009765 -0.001561 0.055273
B1 0.05847 -0.02307 0.10262
B2 -0.05847 0.02307 -0.10262
B3 0.06732 -0.05344 -0.20306
B4 0.02595 -0.04631 0.09610
B5 -0.02595 0.04631 -0.09610
B6 -0.06732 0.05344 0.20306
B7 -0.09333 0.32156 0.01026
B8 -0.08757 0.19983 -0.20310
B9 0.08757 -0.19983 0.20310
B10 0.09333 -0.32156 -0.01026
B11 0.00991 0.24834 0.18327
B12 -0.00991 -0.24834 -0.18327
O1 0.08197 -0.04479 0.11353
O2 0.39263 0.01130 -0.14989
O3 -0.39263 -0.01130 0.14989
O4 -0.08197 0.04479 -0.11353
O5 0.14650 -0.38064 0.26664
O6 -0.14650 0.38064 -0.26664
O7 -0.20869 0.28910 -0.11973
O8 -0.20640 -0.47195 -0.08020
O9 0.20640 0.47195 0.08020
O10 0.20869 -0.28910 0.11973
O11 -0.18708 -0.01709 -0.03921
O12 0.18708 0.01709 0.03921
O13 -0.01890 0.11121 -0.00660
O14 -0.02417 0.00844 -0.00480
O15 0.06170 0.05596 -0.00219
O16 -0.06170 -0.05596 0.00219
O17 0.02417 -0.00844 0.00480
O18 0.01890 -0.11121 0.00660
O19 0.00000 0.00000 0.00000
O20 0.00000 0.00000 0.00000
O21 0.00000 0.00000 0.00000
Mn1 0.00000 0.00000 0.00000
Ag1 0.02835 0.01811 0.00057
Ag2 -0.02835 -0.01811 -0.00057

strain xy -2%
stress -0.0545 -0.0651 -0.0456 -0.0624 0.3838 -2.5998
ε∞ 3.579601 3.622509 2.577609 0.013845 0.002254 -0.058021
B1 -0.05008 0.02008 -0.09891
B2 0.05008 -0.02008 0.09891
B3 -0.05925 0.05929 0.19681
B4 -0.03198 0.04750 -0.10173
B5 0.03198 -0.04750 0.10173
B6 0.05925 -0.05929 -0.19681
B7 0.07751 -0.29743 -0.02235
B8 0.07320 -0.19608 0.19966
B9 -0.07320 0.19608 -0.19966
B10 -0.07751 0.29743 0.02235
B11 -0.01768 -0.26822 -0.18648
B12 0.01768 0.26822 0.18648
O1 -0.07973 0.03982 -0.11556
O2 -0.39434 -0.02986 0.14879
O3 0.39434 0.02986 -0.14879
O4 0.07973 -0.03982 0.11556
O5 -0.12884 0.37802 -0.26123
O6 0.12884 -0.37802 0.26123
O7 0.19584 -0.26243 0.11249
O8 0.22283 0.50083 0.07917
O9 -0.22283 -0.50083 -0.07917
O10 -0.19584 0.26243 -0.11249
O11 0.19003 0.02304 0.03339
O12 -0.19003 -0.02304 -0.03339
O13 0.01694 -0.10696 -0.00303
O14 0.01307 -0.00429 -0.00523
O15 -0.08027 -0.05889 -0.00514
O16 0.08027 0.05889 0.00514
O17 -0.01307 0.00429 0.00523
O18 -0.01694 0.10696 0.00303
O19 0.00000 0.00000 0.00000
O20 0.00000 0.00000 0.00000
O21 0.00000 0.00000 0.00000
Mn1 0.00000 0.00000 0.00000
Ag1 -0.02962 -0.02000 0.00056
Ag2 0.02962 0.02000 -0.00056
```

For the strain xx, ε∞ xx has the slope (3.654792 − 3.535048)/0.02 = 5.9872. The slope of the inverse is −ε∞⁻¹ (slope) ε∞⁻¹. Here and for the indices, ε∞ is the unstrained one of the permittivity's run, from a mesh of 4×3×3, whose xx, yy, zz, yz, xz and xy are 3.5897, 3.5897, 2.5752, 0.0000, 0.0000, 0.0000. With the light's pairs xx, yy, zz, yz, xz and xy as rows and the strains as columns, and averaged over the symmetry, p with the atoms held is:

```
-0.465  -0.025   0.140  -0.061  -0.008  -0.072
-0.025  -0.465   0.140   0.061   0.008   0.072
 0.055   0.055   0.038   0.000   0.000   0.000
 0.011  -0.011   0.000  -0.008   0.011   0.063
-0.063   0.063   0.000  -0.011  -0.008   0.011
 0.072  -0.072   0.000   0.008  -0.061  -0.220
```

The strain's forces shift the atoms by the inverse of the force constants times those forces, and the Raman tensors turn the shifts into a further change of ε∞, 4π/V times their product. That adds:

```
 0.357  -0.037  -0.261   0.035  -0.313   0.129
-0.037   0.357  -0.261  -0.035   0.313  -0.129
 0.127   0.127   0.005   0.000   0.000   0.000
-0.057   0.057   0.000  -0.037   0.060   0.025
-0.025   0.025   0.000  -0.060  -0.037  -0.057
-0.129   0.129   0.000   0.313   0.035   0.197
```

So the whole tensor is:

```
-0.108  -0.063  -0.121  -0.026  -0.321   0.058
-0.063  -0.108  -0.121   0.026   0.321  -0.058
 0.182   0.182   0.042   0.000   0.000   0.000
-0.046   0.046   0.000  -0.045   0.071   0.087
-0.087   0.087   0.000  -0.071  -0.045  -0.046
-0.058   0.058   0.000   0.321  -0.026  -0.023
```

The strain yy was repeated from a mesh of 6×4×4, which returned these values of ε∞ for its two senses:

```
3.597262 3.654722 2.572359 0.000363 -0.005749 0.009749
3.590667 3.534920 2.579583 -0.001661 0.005769 -0.008620
```

Its largest entry is p₂₅ = 0.321. The entries with the atoms held miss the crystal's symmetry by up to 0.0017, the tests of the frequencies move the ions' part by up to 0.0002, and an error of 1% in every Raman tensor, half of the largest change that the finer mesh made in a tensor's square, by up to 0.0026. That repeat moves its column by up to 0.0004. In quadrature, and rounded up, that is ±0.004. The cutoff and the size of the strains weren't tested.

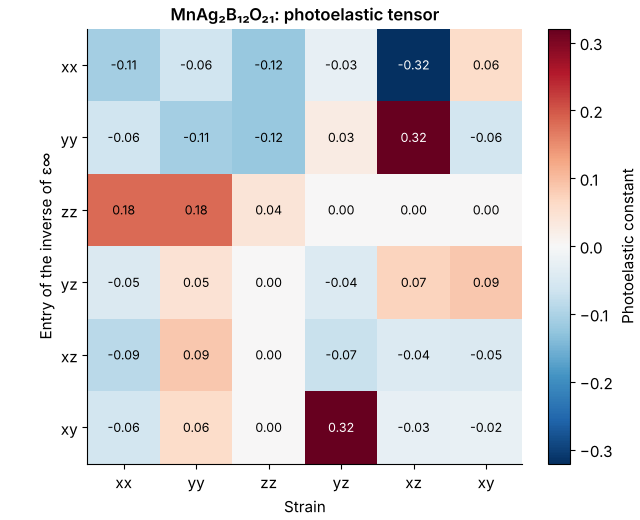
The photoelastic constants of polymorph S1 of MnAg2B12O21, with the atoms free: the change of each entry of the inverse of ε∞ for each strain.

The same stresses and forces give the elastic constants in GPa, with the atoms free:

```
102.5   26.4   53.2  -15.1   -3.2    0.0
 26.4  102.5   53.2   15.1    3.2    0.0
 53.2   53.2   90.3    0.0    0.0    0.0
-15.1   15.1    0.0   70.8    0.0    3.2
 -3.2    3.2    0.0    0.0   70.8  -15.1
  0.0    0.0    0.0    3.2  -15.1   38.0
```

Their inverse gives the strains for a pressure of 1 GPa as -0.6208, -0.6208, -0.3758, 0.0000, 0.0000, 0.0000%. Through p, ε∞ then changes by -0.01955, -0.01955 and 0.01600 along x, y and z, and over 2n that is -0.00516, -0.00516 and 0.00499 in the index for each GPa.

Sound bends light in proportion to n⁶p²/ρv³. The density ρ is 3308 kg/m³, and the speed v of a compression along each axis, taken as √(C/ρ) with that axis's own constant, is 5565, 5565 and 5223 m/s. With the light's polarisation as rows and the sound's direction as columns, the figures in 10⁻¹⁵ s³/kg are:

```
0.95  0.32  1.44
0.32  0.95  1.44
0.99  0.99  0.06
```

That leaves out the coupling to shear waves along an axis of low symmetry.

The error bars are numerical, and rounded up. They leave out the functional's own error, which is usually the larger, and all effects of temperature.




These are this log's own runs. The modes and the unstrained crystal's tensors are from those of the earlier logs, whose wall times name their builds.

```
Our DFT code, r²SCAN+rVV10+U with spin, the stress and forces of a strained cell: 36 atoms (P-3 at rest), 7×4×4 k-points, 500 eV, 14 s (median of 12 runs) on one NVIDIA H100 GPU
Our DFT code, HSE06 with spin, ε∞ of a strained cell: 36 atoms (P-3 at rest), 4×3×3 k-points, 500 eV, 7.0 min (median of 12 runs) on one NVIDIA H100 GPU
Our DFT code, HSE06 with spin, ε∞ of a strained cell, from a finer mesh: 36 atoms (P-3 at rest), 6×4×4 k-points, 500 eV, 11.3 min (median of 2 runs) on one NVIDIA H100 GPU
```

Further known sources of error: a numerical error that none of the above covers.
